# Infrared spectrum and reflectivity: Ca5Mg4H14S2, polymorph F1

The nominal charges in Ca5Mg4H14S2 are Ca +2, Mg +2, H -1 and S -2.

The state of this polymorph that was run is F1-1.

## The lines

A vibration absorbs infrared light if it moves charge. Its dipole p is the sum over the atoms of the Born charge times the mass-weighted eigenvector over the root of the mass. The modes are from r²SCAN+rVV10 and the Born charges from r²SCAN, both in our DFT code. A line's strength, averaged over directions, is 974.88 |p|² in km/mol of cells, with p in e/√amu. For the strongest, at 696 cm⁻¹ (A), that is 974.88 × 6.89435 = 6721.2 km/mol, or 3360.6 for each of the cell's 2 formula units.

| cm⁻¹ | µm | Symmetry | Strength (km/mol per formula unit) | Share of all (%) | Share along x, y, z (%) | Kinetic energy and motion |
| --- | --- | --- | --- | --- | --- | --- |
| 71.9 | 139.0 | A | 12.9 | 0.0 | 15 62 24 | Mg 72%, Ca 24% |
| 101.0 | 99.0 | A | 19.2 | 0.0 | 13 86 2 | Ca 52%, Mg 28%, S 18% |
| 102.3 | 97.7 | A | 15.0 | 0.0 | 41 0 59 | Ca 43%, Mg 42% |
| 107.4 | 93.1 | A | 185 | 0.4 | 1 9 90 | Ca 37%, Mg 35%, S 22% |
| 112.4 | 88.9 | A | 44.7 | 0.1 | 19 78 3 | Ca 66%, Mg 23% |
| 120.4 | 83.1 | A | 11.9 | 0.0 | 99 0 1 | Ca 71%, Mg 20% |
| 121.7 | 82.2 | A | 51.7 | 0.1 | 69 0 30 | Ca 54%, Mg 40% |
| 123.9 | 80.7 | A | 16.8 | 0.0 | 94 4 2 | Ca 55%, Mg 29% |
| 129.5 | 77.2 | A | 58.1 | 0.1 | 40 28 32 | Mg 45%, Ca 44% |
| 135.8 | 73.6 | A | 27.5 | 0.1 | 0 53 47 | Ca 54%, Mg 30% |
| 137.3 | 72.8 | A | 1.59 | 0.0 | 77 17 6 | Ca 82% |
| 139.4 | 71.7 | A | 18.9 | 0.0 | 25 37 39 | Ca 63%, Mg 22% |
| 142.0 | 70.4 | A | 13.9 | 0.0 | 55 12 32 | Ca 67%, Mg 19% |
| 146.8 | 68.1 | A | 87.1 | 0.2 | 1 74 26 | Ca 58%, Mg 24%, S 15% |
| 148.6 | 67.3 | A | 25.8 | 0.1 | 37 41 22 | Ca 77% |
| 152.5 | 65.6 | A | 13.0 | 0.0 | 78 19 4 | Ca 71% |
| 156.3 | 64.0 | A | 31.6 | 0.1 | 18 51 31 | Ca 78% |
| 159.4 | 62.7 | A | 45.1 | 0.1 | 66 3 31 | Ca 44%, Mg 33%, S 21% |
| 162.2 | 61.6 | A | 5.37 | 0.0 | 44 15 41 | Ca 61%, Mg 19%, S 18% |
| 163.0 | 61.4 | A | 7.62 | 0.0 | 29 68 4 | Ca 57%, Mg 31% |
| 165.6 | 60.4 | A | 9.91 | 0.0 | 21 67 12 | Ca 40%, S 40%, Mg 18% |
| 169.5 | 59.0 | A | 14.9 | 0.0 | 2 1 97 | Ca 58%, Mg 24%, S 17% |
| 170.2 | 58.7 | A | 30.8 | 0.1 | 22 44 34 | Ca 68%, Mg 21% |
| 173.3 | 57.7 | A | 32.6 | 0.1 | 8 68 24 | Ca 58%, S 21%, Mg 19% |
| 174.9 | 57.2 | A | 63.4 | 0.1 | 15 47 39 | Ca 51%, Mg 28%, S 20% |
| 175.9 | 56.9 | A | 6.23 | 0.0 | 8 5 87 | Ca 70%, Mg 16% |
| 180.3 | 55.5 | A | 123 | 0.3 | 1 46 53 | Ca 58%, Mg 21%, S 20% |
| 185.7 | 53.9 | A | 9.32 | 0.0 | 1 1 97 | Ca 47%, S 30%, Mg 22% |
| 186.6 | 53.6 | A | 61.5 | 0.1 | 31 68 1 | Ca 46%, Mg 38% |
| 187.8 | 53.3 | A | 43.3 | 0.1 | 28 67 6 | Ca 49%, Mg 39% |
| 194.0 | 51.5 | A | 68.4 | 0.2 | 18 1 80 | Ca 46%, Mg 29%, S 23% |
| 195.7 | 51.1 | A | 217 | 0.5 | 0 6 94 | S 36%, Mg 34%, Ca 29% |
| 201.6 | 49.6 | A | 38.9 | 0.1 | 19 53 27 | Mg 49%, Ca 43% |
| 202.8 | 49.3 | A | 41.8 | 0.1 | 24 11 65 | Ca 50%, S 31%, Mg 18% |
| 206.2 | 48.5 | A | 150 | 0.3 | 0 97 3 | Ca 49%, S 26%, Mg 24% |
| 207.9 | 48.1 | A | 143 | 0.3 | 1 94 5 | Mg 37%, S 33%, Ca 27% |
| 211.7 | 47.2 | A | 20.9 | 0.0 | 0 68 32 | Ca 55%, S 22%, Mg 21% |
| 215.3 | 46.4 | A | 52.5 | 0.1 | 0 58 42 | Mg 37%, S 36%, Ca 26% |
| 217.6 | 46.0 | A | 35.8 | 0.1 | 3 85 12 | Ca 41%, Mg 38%, S 19% |
| 223.8 | 44.7 | A | 15.2 | 0.0 | 51 48 0 | Mg 35%, S 34%, Ca 29% |
| 225.3 | 44.4 | A | 50.1 | 0.1 | 70 4 26 | Ca 51%, S 30%, Mg 17% |
| 226.7 | 44.1 | A | 110 | 0.2 | 4 79 17 | Ca 46%, Mg 34%, S 18% |
| 233.3 | 42.9 | A | 1.75 | 0.0 | 0 41 59 | Ca 53%, Mg 41% |
| 233.6 | 42.8 | A | 109 | 0.2 | 8 92 1 | Mg 43%, Ca 29%, S 25% |
| 239.9 | 41.7 | A | 27.4 | 0.1 | 7 50 43 | Mg 59%, Ca 33% |
| 246.5 | 40.6 | A | 4.89 | 0.0 | 6 73 21 | Ca 51%, Mg 43% |
| 248.1 | 40.3 | A | 116 | 0.3 | 1 41 58 | Mg 48%, Ca 45% |
| 257.5 | 38.8 | A | 71.0 | 0.2 | 37 0 63 | Mg 44%, Ca 39% |
| 264.2 | 37.9 | A | 51.2 | 0.1 | 1 11 89 | Mg 51%, Ca 32% |
| 267.9 | 37.3 | A | 185 | 0.4 | 93 1 6 | Ca 35%, Mg 34%, S 29% |
| 270.4 | 37.0 | A | 84.3 | 0.2 | 52 0 48 | Mg 48%, Ca 30%, S 19% |
| 274.6 | 36.4 | A | 443 | 1.0 | 98 1 1 | Mg 46%, S 42% |
| 281.2 | 35.6 | A | 21.4 | 0.0 | 4 26 69 | Mg 46%, Ca 45% |
| 283.5 | 35.3 | A | 20.8 | 0.0 | 9 80 11 | Mg 51%, Ca 34% |
| 286.1 | 35.0 | A | 60.4 | 0.1 | 58 23 19 | S 63%, Mg 22% |
| 290.5 | 34.4 | A | 43.1 | 0.1 | 4 28 67 | Mg 41%, S 32%, Ca 24% |
| 297.8 | 33.6 | A | 26.0 | 0.1 | 34 3 63 | Mg 66% |
| 304.6 | 32.8 | A | 0.655 | 0.0 | 0 25 75 | Mg 43%, S 42% |
| 306.8 | 32.6 | A | 36.9 | 0.1 | 13 49 38 | Mg 57%, Ca 25% |
| 309.6 | 32.3 | A | 5.21 | 0.0 | 0 39 61 | Mg 57%, S 30% |
| 317.4 | 31.5 | A | 177 | 0.4 | 0 99 1 | Mg 73% |
| 318.8 | 31.4 | A | 64.1 | 0.1 | 3 96 0 | Mg 64%, Ca 20% |
| 325.1 | 30.8 | A | 24.4 | 0.1 | 0 61 39 | Mg 61%, Ca 29% |
| 410.1 | 24.4 | A | 177 | 0.4 | 4 87 9 | H 87% |
| 440.1 | 22.7 | A | 895 | 2.0 | 3 82 15 | H 78%, Mg 17% |
| 471.3 | 21.2 | A | 292 | 0.7 | 94 4 2 | H 93% |
| 517.5 | 19.3 | A | 815 | 1.8 | 4 27 69 | H 92% |
| 537.5 | 18.6 | A | 2022 | 4.6 | 36 58 5 | H 92% |
| 559.1 | 17.9 | A | 1474 | 3.3 | 69 21 10 | H 91% |
| 605.6 | 16.5 | A | 128 | 0.3 | 5 36 58 | H 94% |
| 632.9 | 15.8 | A | 175 | 0.4 | 0 45 55 | H 98% |
| 643.7 | 15.5 | A | 1927 | 4.4 | 0 48 52 | H 96% |
| 676.1 | 14.8 | A | 730 | 1.7 | 0 89 11 | H 98% |
| 680.5 | 14.7 | A | 204 | 0.5 | 7 0 93 | H 97% |
| 696.3 | 14.4 | A | 3361 | 7.6 | 95 5 0 | H 97% |
| 710.1 | 14.1 | A | 950 | 2.2 | 5 90 5 | H 98% |
| 724.3 | 13.8 | A | 135 | 0.3 | 0 5 95 | H 98% |
| 729.8 | 13.7 | A | 2932 | 6.6 | 8 80 12 | H 97% |
| 737.8 | 13.6 | A | 623 | 1.4 | 0 92 8 | H 98% |
| 740.2 | 13.5 | A | 1957 | 4.4 | 93 5 2 | H 98%; stretches Mg–H |
| 756.9 | 13.2 | A | 22.0 | 0.0 | 2 94 4 | H 99% |
| 762.9 | 13.1 | A | 1425 | 3.2 | 96 3 0 | H 99% |
| 775.8 | 12.9 | A | 28.4 | 0.1 | 1 7 93 | H 99% |
| 799.7 | 12.5 | A | 140 | 0.3 | 25 52 23 | H 99% |
| 803.1 | 12.5 | A | 487 | 1.1 | 86 13 1 | H 99% |
| 808.3 | 12.4 | A | 254 | 0.6 | 54 0 46 | H 99% |
| 817.3 | 12.2 | A | 524 | 1.2 | 93 6 1 | H 99% |
| 822.3 | 12.2 | A | 826 | 1.9 | 0 11 89 | H 99% |
| 828.7 | 12.1 | A | 1485 | 3.4 | 0 85 15 | H 99% |
| 843.3 | 11.9 | A | 210 | 0.5 | 0 98 2 | H 99% |
| 848.1 | 11.8 | A | 77.7 | 0.2 | 90 1 9 | H 99% |
| 852.0 | 11.7 | A | 793 | 1.8 | 2 2 96 | H 99% |
| 866.5 | 11.5 | A | 24.7 | 0.1 | 4 91 4 | H 99% |
| 875.9 | 11.4 | A | 504 | 1.1 | 97 3 1 | H 99% |
| 880.1 | 11.4 | A | 1124 | 2.5 | 1 8 91 | H 98% |
| 886.9 | 11.3 | A | 290 | 0.7 | 1 38 61 | H 99% |
| 898.9 | 11.1 | A | 635 | 1.4 | 9 2 89 | H 99% |
| 902.3 | 11.1 | A | 571 | 1.3 | 0 55 45 | H 99% |
| 910.5 | 11.0 | A | 211 | 0.5 | 49 0 51 | H 99% |
| 915.9 | 10.9 | A | 534 | 1.2 | 0 52 48 | H 99% |
| 921.4 | 10.9 | A | 257 | 0.6 | 0 3 97 | H 99% |
| 935.0 | 10.7 | A | 774 | 1.8 | 18 43 39 | H 99% |
| 936.5 | 10.7 | A | 166 | 0.4 | 16 0 84 | H 99% |
| 939.0 | 10.6 | A | 618 | 1.4 | 71 20 9 | H 99% |
| 952.4 | 10.5 | A | 334 | 0.8 | 16 13 71 | H 99% |
| 953.4 | 10.5 | A | 176 | 0.4 | 0 41 59 | H 99% |
| 967.4 | 10.3 | A | 137 | 0.3 | 2 6 91 | H 99% |
| 969.0 | 10.3 | A | 111 | 0.3 | 14 46 40 | H 99% |
| 988.9 | 10.1 | A | 142 | 0.3 | 52 9 39 | H 99% |
| 1002.2 | 10.0 | A | 407 | 0.9 | 0 10 90 | H 99% |
| 1005.1 | 9.9 | A | 209 | 0.5 | 51 17 32 | H 99% |
| 1009.5 | 9.9 | A | 402 | 0.9 | 14 0 86 | H 99% |
| 1013.3 | 9.9 | A | 258 | 0.6 | 92 3 5 | H 99% |
| 1021.0 | 9.8 | A | 31.2 | 0.1 | 8 50 42 | H 99% |
| 1030.3 | 9.7 | A | 290 | 0.7 | 7 48 45 | H 99% |
| 1033.3 | 9.7 | A | 19.6 | 0.0 | 13 0 87 | H 100% |
| 1039.9 | 9.6 | A | 25.2 | 0.1 | 2 98 0 | H 99% |
| 1047.9 | 9.5 | A | 221 | 0.5 | 17 0 83 | H 99% |
| 1054.0 | 9.5 | A | 107 | 0.2 | 23 0 77 | H 99% |
| 1057.0 | 9.5 | A | 715 | 1.6 | 2 16 82 | H 99% |
| 1065.0 | 9.4 | A | 479 | 1.1 | 1 66 33 | H 99%; stretches Mg–H |
| 1074.9 | 9.3 | A | 169 | 0.4 | 18 75 7 | H 99% |
| 1079.8 | 9.3 | A | 285 | 0.6 | 31 64 5 | H 99% |
| 1087.8 | 9.2 | A | 192 | 0.4 | 60 12 28 | H 99%; stretches Mg–H |
| 1093.2 | 9.1 | A | 224 | 0.5 | 40 39 21 | H 99% |
| 1100.0 | 9.1 | A | 256 | 0.6 | 78 22 0 | H 99% |
| 1111.9 | 9.0 | A | 2.37 | 0.0 | 10 13 77 | H 99%; stretches Mg–H |
| 1146.2 | 8.7 | A | 149 | 0.3 | 0 3 97 | H 100% |
| 1148.7 | 8.7 | A | 72.2 | 0.2 | 0 8 92 | H 99%; stretches Mg–H |
| 1154.2 | 8.7 | A | 73.1 | 0.2 | 9 4 88 | H 99%; stretches Mg–H |
| 1156.1 | 8.6 | A | 79.0 | 0.2 | 0 24 75 | H 99%; stretches Mg–H |
| 1159.9 | 8.6 | A | 91.2 | 0.2 | 94 1 4 | H 99% |
| 1175.5 | 8.5 | A | 55.0 | 0.1 | 23 62 15 | H 99%; stretches Mg–H |
| 1185.0 | 8.4 | A | 148 | 0.3 | 70 6 24 | H 99%; stretches Mg–H |
| 1204.3 | 8.3 | A | 1322 | 3.0 | 0 13 87 | H 99%; stretches Mg–H |
| 1212.6 | 8.2 | A | 56.0 | 0.1 | 34 23 43 | H 100% |
| 1228.3 | 8.1 | A | 240 | 0.5 | 1 61 38 | H 99%; stretches Mg–H |
| 1253.3 | 8.0 | A | 507 | 1.1 | 0 44 56 | H 99%; stretches Mg–H |
| 1261.5 | 7.9 | A | 168 | 0.4 | 0 26 74 | H 99%; stretches Mg–H |
| 1287.2 | 7.8 | A | 435 | 1.0 | 0 4 96 | H 99%; stretches Mg–H |
| 1293.4 | 7.7 | A | 7.08 | 0.0 | 0 65 35 | H 98%; stretches Mg–H |
| 1309.7 | 7.6 | A | 39.5 | 0.1 | 1 44 55 | H 100%; stretches Mg–H |
| 1321.8 | 7.6 | A | 195 | 0.4 | 0 80 20 | H 98%; stretches Mg–H |
| 1446.4 | 6.9 | A | 94.2 | 0.2 | 81 14 5 | H 99%; stretches Mg–H |
| 1488.2 | 6.7 | A | 285 | 0.6 | 37 13 50 | H 99%; stretches Mg–H |
| 1515.6 | 6.6 | A | 274 | 0.6 | 67 3 30 | H 99%; stretches Mg–H |
| 1659.3 | 6.0 | A | 268 | 0.6 | 100 0 0 | H 99%; stretches Mg–H |

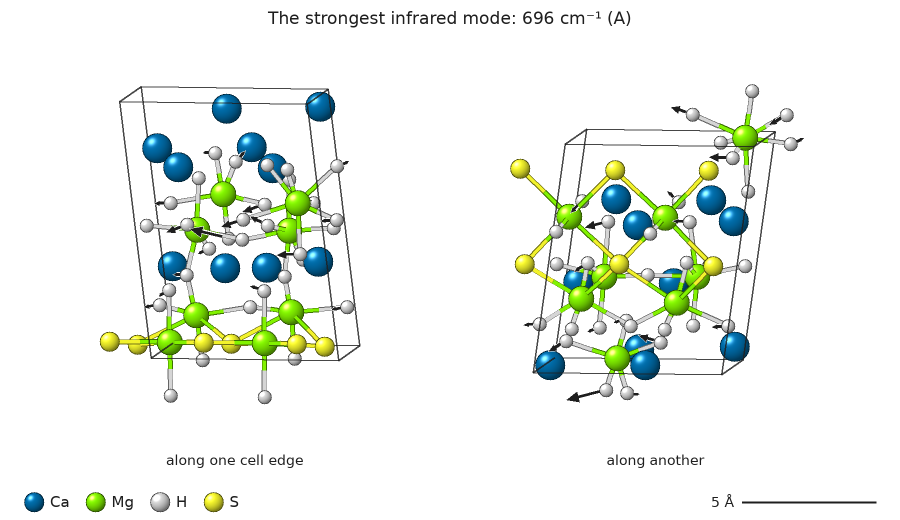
The strongest infrared mode of polymorph F1 of Ca5Mg4H14S2, at 696 cm⁻¹ (A). Its kinetic energy and motion: H 97%. The arrows give the atoms' displacements, much enlarged and seen along two edges of the cell. Those under 15% of the largest are left out.

## The spectrum

A line's oscillator tensor is S(αβ) = 4π(e²/4πε₀) p(α) p(β)/V, with e²/4πε₀ = 14.400 eV Å and V = 611.05 Å³, times 521.47² to put it in cm⁻². With ε∞, from the permittivity's run, in the last row:

| cm⁻¹ | S xx | yy | zz | yz | xz | xy |
| --- | --- | --- | --- | --- | --- | --- |
| 71.9 | 318 | 1316 | 503 | 813 | 400 | 647 |
| 101.0 | 401 | 2716 | 56 | -391 | -150 | 1043 |
| 102.3 | 1010 | 1 | 1469 | 38 | -1218 | -32 |
| 107.4 | 363 | 2761 | 27453 | 8706 | 3159 | 1002 |
| 112.4 | 1396 | 5782 | 203 | 1084 | -533 | -2841 |
| 120.4 | 1943 | 0 | 19 | -1 | 191 | -9 |
| 121.7 | 5922 | 37 | 2587 | -309 | -3914 | 467 |
| 123.9 | 2610 | 99 | 59 | 76 | -393 | -507 |
| 129.5 | 3823 | 2715 | 3064 | 2884 | 3422 | 3222 |
| 135.8 | 0 | 2413 | 2124 | 2264 | -2 | -3 |
| 137.3 | 201 | 45 | 16 | 27 | -56 | -96 |
| 139.4 | 779 | 1142 | 1204 | 1173 | -969 | -944 |
| 142.0 | 1270 | 285 | 743 | 460 | 972 | 601 |
| 146.8 | 101 | 10595 | 3691 | 6254 | 611 | 1036 |
| 148.6 | 1560 | 1768 | 939 | 1289 | -1210 | -1661 |
| 152.5 | 1677 | 399 | 79 | 177 | -364 | -818 |
| 156.3 | 955 | 2645 | 1618 | 2069 | -1243 | -1590 |
| 159.4 | 4913 | 206 | 2326 | -692 | 3381 | -1005 |
| 162.2 | 392 | 130 | 366 | 218 | 378 | 226 |
| 163.0 | 361 | 852 | 45 | -196 | -127 | 555 |
| 165.6 | 347 | 1091 | 199 | 465 | 263 | 616 |
| 169.5 | 52 | 18 | 2393 | 209 | -353 | -31 |
| 170.2 | 1130 | 2252 | 1707 | 1961 | -1389 | -1595 |
| 173.3 | 447 | 3675 | 1271 | -2161 | -753 | 1281 |
| 174.9 | 1522 | 4902 | 4051 | -4456 | 2483 | -2732 |
| 175.9 | 79 | 54 | 897 | 219 | -267 | -65 |
| 180.3 | 142 | 9384 | 10740 | -10039 | -1237 | 1156 |
| 185.7 | 20 | 19 | 1501 | 169 | -173 | -19 |
| 186.6 | 3143 | 6935 | 76 | 725 | 488 | 4668 |
| 187.8 | 1999 | 4763 | 394 | 1370 | -888 | -3086 |
| 194.0 | 2066 | 159 | 9066 | -1202 | -4328 | 574 |
| 195.7 | 122 | 2156 | 33535 | 8504 | 2026 | 514 |
| 201.6 | 1251 | 3434 | 1745 | 2448 | -1478 | -2072 |
| 202.8 | 1644 | 739 | 4515 | -1827 | 2724 | -1102 |
| 206.2 | 51 | 23960 | 737 | -4201 | 195 | -1111 |
| 207.9 | 323 | 22192 | 1150 | 5052 | 609 | 2678 |
| 211.7 | 0 | 2351 | 1097 | -1606 | 9 | -14 |
| 215.3 | 40 | 5003 | 3638 | 4266 | 381 | 447 |
| 217.6 | 165 | 5033 | 708 | -1888 | 341 | -911 |
| 223.8 | 1296 | 1219 | 2 | 47 | 49 | 1257 |
| 225.3 | 5759 | 352 | 2160 | 872 | 3527 | 1424 |
| 226.7 | 707 | 14318 | 3092 | 6654 | -1478 | -3181 |
| 233.3 | 0 | 120 | 170 | -143 | 4 | -3 |
| 233.6 | 1386 | 16527 | 91 | -1229 | -356 | 4786 |
| 239.9 | 299 | 2275 | 1952 | -2107 | 764 | -825 |
| 246.5 | 45 | 591 | 172 | 319 | 88 | 163 |
| 248.1 | 171 | 7769 | 11156 | 9310 | 1382 | 1153 |
| 257.5 | 4356 | 26 | 7350 | 440 | -5658 | -339 |
| 264.2 | 56 | 901 | 7504 | -2600 | -647 | 224 |
| 267.9 | 28488 | 284 | 1745 | 704 | -7050 | -2845 |
| 270.4 | 7280 | 3 | 6641 | -134 | 6953 | -140 |
| 274.6 | 71696 | 697 | 857 | 773 | 7837 | 7070 |
| 281.2 | 154 | 932 | 2456 | 1513 | -616 | -379 |
| 283.5 | 316 | 2750 | 368 | -1006 | 341 | -933 |
| 286.1 | 5766 | 2280 | 1925 | 2095 | -3332 | -3626 |
| 290.5 | 312 | 2029 | 4779 | 3114 | 1221 | 796 |
| 297.8 | 1459 | 132 | 2701 | -597 | -1985 | 439 |
| 304.6 | 0 | 27 | 81 | 47 | 2 | 1 |
| 306.8 | 818 | 2977 | 2301 | 2618 | -1372 | -1561 |
| 309.6 | 2 | 336 | 523 | 419 | -29 | -23 |
| 317.4 | 55 | 28878 | 314 | -3010 | 131 | -1258 |
| 318.8 | 355 | 10193 | 34 | -588 | -110 | 1903 |
| 325.1 | 0 | 2461 | 1572 | 1967 | 17 | 22 |
| 410.1 | 1051 | 25565 | 2618 | 8181 | 1658 | 5183 |
| 440.1 | 3863 | 121413 | 22658 | 52450 | 9355 | 21656 |
| 471.3 | 45123 | 1851 | 1200 | -1491 | 7359 | -9140 |
| 517.5 | 5375 | 36295 | 92957 | -58085 | -22352 | 13967 |
| 537.5 | 120943 | 195193 | 17945 | 59184 | -46587 | -153646 |
| 559.1 | 168436 | 51606 | 23471 | 34803 | 62876 | 93232 |
| 605.6 | 1134 | 7694 | 12390 | -9763 | -3749 | 2954 |
| 632.9 | 62 | 12901 | 15990 | -14363 | 995 | -894 |
| 643.7 | 2 | 153251 | 165084 | -159058 | -583 | 562 |
| 676.1 | 407 | 106871 | 13320 | 37730 | 2328 | 6594 |
| 680.5 | 2356 | 119 | 31216 | 1926 | 8577 | 529 |
| 696.3 | 526997 | 28104 | 85 | -1543 | -6681 | 121699 |
| 710.1 | 8622 | 140627 | 7707 | 32922 | -8152 | -34821 |
| 724.3 | 36 | 1005 | 21222 | 4619 | 868 | 189 |
| 729.8 | 38214 | 385597 | 60499 | 152736 | -48082 | -121388 |
| 737.8 | 265 | 94883 | 7730 | 27082 | 1430 | 5011 |
| 740.2 | 300483 | 17196 | 5695 | 9896 | 41367 | 71882 |
| 756.9 | 78 | 3413 | 136 | -680 | 103 | -517 |
| 762.9 | 227063 | 8141 | 233 | 1377 | -7274 | -42995 |
| 775.8 | 40 | 308 | 4344 | -1157 | -416 | 111 |
| 799.7 | 5681 | 12099 | 5364 | -8056 | -5520 | 8290 |
| 803.1 | 69285 | 10222 | 979 | -3163 | -8234 | 26612 |
| 808.3 | 22724 | 27 | 19212 | 717 | 20894 | 780 |
| 817.3 | 80220 | 5065 | 1235 | 2501 | -9953 | -20158 |
| 822.3 | 269 | 15142 | 121025 | -42808 | 5708 | -2019 |
| 828.7 | 883 | 207959 | 36560 | -87195 | 5680 | -13547 |
| 843.3 | 112 | 33893 | 751 | 5045 | -290 | -1945 |
| 848.1 | 11516 | 184 | 1131 | 456 | 3609 | 1455 |
| 852.0 | 3147 | 2186 | 125681 | -16575 | -19887 | 2623 |
| 866.5 | 173 | 3732 | 176 | 810 | -174 | -803 |
| 875.9 | 80525 | 2253 | 478 | -1038 | -6205 | 13468 |
| 880.1 | 1466 | 14581 | 169683 | -49741 | -15770 | 4623 |
| 886.9 | 589 | 18265 | 29022 | -23024 | 4134 | -3280 |
| 898.9 | 9419 | 2172 | 93378 | 14243 | 29657 | 4524 |
| 902.3 | 253 | 51798 | 42241 | 46776 | 3267 | 3618 |
| 910.5 | 17009 | 69 | 17738 | -1108 | 17370 | -1085 |
| 915.9 | 0 | 46318 | 41930 | 44070 | -16 | -16 |
| 921.4 | 1 | 1434 | 41101 | 7678 | 212 | 40 |
| 935.0 | 23654 | 54883 | 49338 | 52037 | -34162 | -36031 |
| 936.5 | 4475 | 4 | 22913 | -321 | 10126 | -142 |
| 939.0 | 72014 | 20708 | 9303 | 13880 | 25883 | 38617 |
| 952.4 | 9073 | 7070 | 39070 | 16619 | -18828 | -8009 |
| 953.4 | 89 | 11937 | 17030 | 14258 | 1233 | 1033 |
| 967.4 | 500 | 1460 | 20737 | 5503 | -3218 | -854 |
| 969.0 | 2555 | 8475 | 7362 | 7899 | -4337 | -4653 |
| 988.9 | 12193 | 2222 | 9054 | 4485 | 10507 | 5205 |
| 1002.2 | 15 | 6997 | 60260 | 20534 | -949 | -323 |
| 1005.1 | 17409 | 5880 | 11179 | -8108 | -13951 | 10117 |
| 1009.5 | 9453 | 7 | 57027 | -615 | 23218 | -250 |
| 1013.3 | 39190 | 1328 | 2070 | 1658 | -9007 | -7214 |
| 1021.0 | 430 | 2557 | 2176 | 2359 | -967 | -1048 |
| 1030.3 | 3432 | 22770 | 21734 | 22246 | -8637 | -8841 |
| 1033.3 | 411 | 3 | 2830 | -93 | 1079 | -35 |
| 1039.9 | 87 | 4072 | 9 | -192 | 28 | -596 |
| 1047.9 | 6365 | 11 | 30075 | 564 | 13836 | 260 |
| 1054.0 | 4017 | 24 | 13696 | -568 | 7417 | -308 |
| 1057.0 | 2648 | 19141 | 96264 | 42926 | -15965 | -7119 |
| 1065.0 | 976 | 52292 | 25889 | -36794 | -5027 | 7145 |
| 1074.9 | 4961 | 21110 | 1918 | -6363 | 3085 | -10234 |
| 1079.8 | 14551 | 30323 | 2258 | -8275 | -5732 | 21005 |
| 1087.8 | 18855 | 3860 | 8943 | -5876 | 12985 | -8532 |
| 1093.2 | 14857 | 14382 | 7813 | 10600 | -10774 | -14617 |
| 1100.0 | 33000 | 9130 | 202 | 1360 | 2585 | 17358 |
| 1111.9 | 40 | 51 | 300 | -124 | 110 | -46 |
| 1146.2 | 14 | 819 | 23770 | -4414 | -574 | 107 |
| 1148.7 | 49 | 907 | 10966 | -3155 | 735 | -211 |
| 1154.2 | 1046 | 443 | 10595 | 2167 | 3329 | 681 |
| 1156.1 | 63 | 3160 | 9833 | 5575 | 786 | 446 |
| 1159.9 | 14228 | 167 | 667 | -333 | -3080 | 1539 |
| 1175.5 | 2100 | 5658 | 1326 | -2739 | 1669 | -3447 |
| 1185.0 | 17113 | 1451 | 5896 | -2925 | -10045 | 4983 |
| 1204.3 | 455 | 29007 | 188973 | -74038 | 9275 | -3634 |
| 1212.6 | 3125 | 2124 | 4011 | 2919 | 3540 | 2576 |
| 1228.3 | 394 | 24414 | 14904 | 19075 | -2424 | -3102 |
| 1253.3 | 207 | 36680 | 46885 | -41470 | -3115 | 2755 |
| 1261.5 | 0 | 7133 | 20676 | -12144 | 1 | -1 |
| 1287.2 | 40 | 2592 | 69164 | -13390 | 1668 | -323 |
| 1293.4 | 1 | 756 | 413 | 559 | -17 | -23 |
| 1309.7 | 42 | 2873 | 3615 | -3223 | 388 | -346 |
| 1321.8 | 68 | 25849 | 6351 | -12813 | 656 | -1323 |
| 1446.4 | 12559 | 2177 | 830 | -1344 | -3228 | 5229 |
| 1488.2 | 17468 | 6272 | 23354 | -12102 | 20198 | -10467 |
| 1515.6 | 30440 | 1221 | 13613 | -4077 | -20356 | 6096 |
| 1659.3 | 44136 | 0 | 186 | 2 | 2867 | 30 |
| ε∞ | 4.324 | 4.429 | 4.267 | 0.045 | 0.000 | 0.001 |

Each line is a damped oscillator, which adds S/(ω₀² − ω² − iγω) to ε∞. A harmonic calculation gives no γ, so for drawing and tabulating the curves it is set to 3 cm⁻¹ plus 2% of ω₀, which is a setting and not a result. The peaks' heights rest on that, and their areas don't. With the complex index N = √ε, the reflectivity at normal incidence is |(N − 1)/(N + 1)|² and the absorption coefficient is 4πω Im N, with ω in cm⁻¹. Where a line is strong enough for its longitudinal frequency to lie well above it compared with the damping, the real part of the permittivity along its polarisation is negative over much of the range between the two, so light of that polarisation is strongly reflected there (a reststrahlen band), with a peak reflectivity that depends on the assumed damping. The permittivity has off-diagonal entries, which mix the polarisations, so these curves from its diagonal are approximate.

| cm⁻¹ | ε xx (real, imaginary) | ε yy (real, imaginary) | ε zz (real, imaginary) | Reflectivity along x, y, z (%) | Mean absorption (cm⁻¹) |
| --- | --- | --- | --- | --- | --- |
| 20 | 12.54, 0.02 | 15.47, 0.04 | 14.26, 0.05 | 31.3 35.4 33.8 | 1.17 |
| 40 | 12.77, 0.05 | 15.88, 0.09 | 14.78, 0.11 | 31.7 35.9 34.5 | 5.53 |
| 60 | 13.30, 0.12 | 16.97, 0.28 | 16.02, 0.27 | 32.4 37.1 36.0 | 21.2 |
| 80 | 13.74, 0.27 | 16.56, 0.61 | 17.91, 0.70 | 33.1 36.7 38.2 | 64.7 |
| 100 | 16.78, 2.33 | 21.84, 5.90 | 31.18, 7.30 | 37.2 42.9 49.2 | 653 |
| 120 | 19.61, 11.81 | 14.69, 2.27 | 7.52, 5.76 | 44.3 34.7 28.5 | 1289 |
| 140 | 10.89, 3.47 | 18.81, 5.73 | 10.16, 4.88 | 30.1 40.4 30.4 | 1125 |
| 160 | 9.26, 6.67 | 15.10, 4.32 | 11.87, 5.10 | 31.7 36.1 32.8 | 1549 |
| 180 | 10.99, 2.08 | 16.20, 12.92 | 12.72, 13.26 | 29.3 43.3 42.1 | 2637 |
| 200 | 10.76, 2.64 | 22.64, 11.57 | -6.10, 15.54 | 29.3 45.9 58.7 | 4152 |
| 220 | 13.80, 2.39 | 3.28, 9.57 | 2.27, 3.50 | 33.6 36.5 18.1 | 2897 |
| 240 | 13.52, 1.73 | 0.11, 6.04 | 6.76, 3.25 | 33.0 33.5 22.8 | 2580 |
| 260 | 22.26, 7.49 | 4.52, 1.59 | 4.83, 5.88 | 43.8 14.6 26.6 | 2537 |
| 280 | -10.35, 14.59 | 8.60, 2.30 | 3.47, 2.96 | 65.9 25.2 16.2 | 5731 |
| 300 | 0.96, 2.01 | 10.17, 1.92 | 3.31, 1.93 | 12.2 27.8 12.2 | 2019 |
| 320 | 4.58, 0.71 | 3.02, 11.37 | 4.66, 0.76 | 13.5 40.3 13.8 | 3261 |
| 340 | 6.43, 0.35 | 6.21, 0.97 | 5.54, 0.28 | 18.9 18.6 16.3 | 457 |
| 360 | 7.63, 0.28 | 8.84, 0.56 | 6.45, 0.20 | 22.0 24.7 18.9 | 278 |
| 380 | 8.60, 0.27 | 10.97, 0.68 | 7.20, 0.22 | 24.2 28.8 20.9 | 301 |
| 400 | 9.57, 0.35 | 14.35, 2.08 | 8.09, 0.39 | 26.2 34.2 23.1 | 667 |
| 420 | 10.45, 0.47 | 13.45, 3.49 | 8.71, 0.67 | 27.9 33.6 24.5 | 1156 |
| 440 | 11.66, 1.34 | 9.52, 23.92 | 8.31, 4.61 | 30.1 52.2 27.5 | 7034 |
| 460 | 14.22, 2.24 | 4.71, 2.48 | 7.98, 0.73 | 34.1 17.1 22.9 | 1887 |
| 480 | 8.74, 3.19 | 9.26, 1.40 | 9.60, 0.76 | 26.3 25.9 26.3 | 1777 |
| 500 | 12.98, 1.46 | 13.65, 2.08 | 12.61, 2.03 | 32.2 33.3 31.8 | 1609 |
| 520 | 17.49, 3.89 | 16.08, 8.75 | 4.79, 12.41 | 38.4 39.9 40.8 | 7798 |
| 540 | 10.69, 17.37 | 0.85, 24.86 | 4.95, 3.83 | 46.1 56.6 21.0 | 14649 |
| 560 | 2.52, 22.61 | 0.83, 9.24 | 5.99, 3.76 | 53.9 39.1 22.5 | 14008 |
| 580 | 1.95, 3.04 | 4.64, 2.09 | 7.44, 1.05 | 16.1 16.0 21.8 | 3836 |
| 600 | 6.84, 1.47 | 9.03, 2.11 | 9.94, 1.87 | 20.6 25.9 27.4 | 2321 |
| 620 | 9.90, 1.26 | 12.89, 3.01 | 12.01, 2.71 | 27.0 32.7 31.2 | 2612 |
| 640 | 13.22, 1.63 | 15.72, 14.43 | 13.00, 14.68 | 32.6 44.4 43.7 | 9967 |
| 660 | 18.17, 3.07 | 8.69, 6.27 | 2.28, 4.22 | 38.9 30.6 21.3 | 6875 |
| 680 | 28.46, 10.85 | 7.95, 11.25 | 4.61, 5.01 | 48.7 38.3 24.1 | 10698 |
| 700 | -3.52, 39.52 | 14.86, 11.29 | 6.21, 2.04 | 65.4 41.2 19.8 | 18856 |
| 720 | 4.16, 11.38 | 14.30, 21.27 | 8.76, 4.60 | 39.4 49.7 28.2 | 15465 |
| 740 | 2.10, 28.34 | -16.04, 22.54 | 3.70, 4.05 | 58.0 71.2 20.4 | 28662 |
| 760 | -3.73, 20.32 | -8.05, 5.37 | 6.35, 1.47 | 57.6 71.1 19.4 | 21518 |
| 780 | -8.11, 6.59 | -1.96, 2.76 | 8.68, 1.69 | 68.2 44.4 24.9 | 16226 |
| 800 | -1.44, 8.54 | 2.43, 4.13 | 11.75, 3.49 | 43.5 20.8 31.3 | 12859 |
| 820 | -6.49, 7.76 | 6.03, 9.79 | 11.70, 10.53 | 61.0 35.7 38.6 | 20456 |
| 840 | -3.39, 2.81 | -5.58, 8.46 | 8.25, 7.22 | 58.3 57.3 31.7 | 20906 |
| 860 | -0.65, 2.81 | -2.57, 3.02 | 6.00, 8.34 | 29.5 49.7 32.8 | 16574 |
| 880 | -2.20, 5.00 | 0.32, 3.50 | 6.85, 14.03 | 43.4 24.0 42.5 | 19589 |
| 900 | -0.81, 2.53 | 0.86, 5.00 | 1.64, 12.32 | 31.0 27.6 43.4 | 19190 |
| 920 | 0.63, 2.61 | -0.65, 4.75 | -0.36, 8.86 | 17.7 33.6 41.0 | 18539 |
| 940 | -0.99, 5.48 | -1.90, 4.70 | -0.93, 7.09 | 36.9 41.4 39.6 | 22396 |
| 960 | -1.41, 1.92 | -1.57, 2.20 | -0.71, 4.84 | 41.6 42.1 34.2 | 18147 |
| 980 | 0.32, 1.44 | -0.31, 1.23 | 1.30, 3.20 | 13.3 24.3 18.2 | 11036 |
| 1000 | 1.15, 2.36 | 0.88, 1.35 | 2.87, 5.88 | 13.8 7.8 27.0 | 11805 |
| 1020 | -0.53, 2.34 | 1.61, 1.54 | 0.28, 4.25 | 27.5 7.6 27.2 | 13576 |
| 1040 | 0.43, 1.20 | 1.84, 1.92 | 2.12, 4.23 | 10.4 9.9 21.5 | 10602 |
| 1060 | 1.11, 1.26 | 2.23, 3.60 | -0.76, 6.31 | 6.3 18.6 37.5 | 15186 |
| 1080 | 1.56, 2.15 | -0.12, 3.48 | -1.03, 2.51 | 11.5 26.7 33.8 | 15608 |
| 1100 | 0.10, 2.40 | -0.50, 1.75 | 0.16, 1.43 | 20.7 27.0 15.5 | 13606 |
| 1120 | 0.23, 0.81 | 0.33, 0.69 | 1.60, 1.05 | 11.4 8.8 4.7 | 6642 |
| 1140 | 1.04, 0.55 | 1.13, 0.52 | 2.79, 1.87 | 1.6 1.5 10.8 | 4924 |
| 1160 | 1.31, 0.86 | 1.60, 0.58 | 2.24, 2.08 | 3.4 2.5 11.0 | 5949 |
| 1180 | 1.33, 0.85 | 2.01, 0.72 | 3.68, 2.22 | 3.3 4.3 14.0 | 5729 |
| 1200 | 1.22, 0.49 | 2.31, 1.27 | 3.49, 5.95 | 1.4 7.2 26.8 | 9677 |
| 1220 | 1.47, 0.28 | 2.00, 1.29 | -0.44, 3.45 | 1.2 6.6 29.0 | 9961 |
| 1240 | 1.73, 0.16 | 1.89, 1.28 | 0.83, 2.21 | 1.9 6.4 14.2 | 7174 |
| 1260 | 1.95, 0.12 | 1.31, 1.36 | 0.60, 2.61 | 2.8 6.6 17.9 | 8433 |
| 1280 | 2.13, 0.09 | 1.53, 0.60 | 0.82, 2.36 | 3.5 2.4 15.1 | 6357 |
| 1300 | 2.28, 0.08 | 1.94, 0.53 | -0.15, 1.57 | 4.1 3.4 20.8 | 6242 |
| 1320 | 2.42, 0.08 | 1.91, 0.86 | 0.40, 0.78 | 4.7 4.5 8.0 | 4520 |
| 1340 | 2.55, 0.07 | 1.72, 0.39 | 0.86, 0.40 | 5.3 2.3 1.2 | 2130 |
| 1360 | 2.67, 0.07 | 2.00, 0.18 | 1.28, 0.25 | 5.8 3.0 0.7 | 1110 |
| 1380 | 2.79, 0.08 | 2.21, 0.12 | 1.59, 0.19 | 6.3 3.8 1.5 | 787 |
| 1400 | 2.92, 0.09 | 2.37, 0.09 | 1.85, 0.16 | 6.9 4.5 2.4 | 674 |
| 1420 | 3.07, 0.15 | 2.51, 0.09 | 2.07, 0.15 | 7.5 5.1 3.3 | 718 |
| 1440 | 3.17, 0.34 | 2.62, 0.11 | 2.27, 0.17 | 8.0 5.6 4.2 | 1111 |
| 1460 | 3.09, 0.33 | 2.69, 0.11 | 2.47, 0.23 | 7.7 5.9 5.0 | 1231 |
| 1480 | 3.24, 0.48 | 2.78, 0.16 | 2.60, 0.50 | 8.4 6.3 5.9 | 2080 |
| 1500 | 3.09, 0.61 | 2.75, 0.14 | 2.32, 0.52 | 8.0 6.2 4.9 | 2419 |
| 1520 | 2.74, 0.68 | 2.81, 0.09 | 2.25, 0.41 | 6.8 6.4 4.4 | 2324 |
| 1540 | 2.73, 0.27 | 2.89, 0.05 | 2.34, 0.18 | 6.2 6.7 4.4 | 995 |
| 1560 | 2.91, 0.14 | 2.96, 0.04 | 2.48, 0.10 | 6.8 7.0 5.0 | 551 |
| 1580 | 3.06, 0.11 | 3.02, 0.03 | 2.60, 0.07 | 7.4 7.3 5.5 | 412 |
| 1600 | 3.19, 0.11 | 3.08, 0.03 | 2.69, 0.06 | 8.0 7.5 5.9 | 382 |
| 1620 | 3.33, 0.17 | 3.13, 0.03 | 2.77, 0.05 | 8.6 7.7 6.2 | 459 |
| 1640 | 3.48, 0.38 | 3.18, 0.02 | 2.84, 0.04 | 9.3 7.9 6.5 | 826 |
| 1660 | 3.13, 0.76 | 3.22, 0.02 | 2.90, 0.04 | 8.4 8.1 6.8 | 1606 |
| 1680 | 2.84, 0.34 | 3.26, 0.02 | 2.96, 0.03 | 6.7 8.2 7.0 | 818 |
| 1700 | 2.98, 0.14 | 3.30, 0.02 | 3.01, 0.03 | 7.1 8.4 7.2 | 392 |
| 1720 | 3.09, 0.08 | 3.33, 0.02 | 3.06, 0.03 | 7.5 8.5 7.4 | 253 |
| 1740 | 3.17, 0.05 | 3.37, 0.02 | 3.10, 0.03 | 7.9 8.7 7.6 | 193 |
| 1760 | 3.23, 0.04 | 3.40, 0.02 | 3.14, 0.02 | 8.1 8.8 7.8 | 160 |
| 1780 | 3.28, 0.03 | 3.43, 0.01 | 3.18, 0.02 | 8.3 8.9 7.9 | 139 |
| 1800 | 3.32, 0.03 | 3.46, 0.01 | 3.22, 0.02 | 8.5 9.0 8.1 | 124 |
| 1820 | 3.36, 0.02 | 3.49, 0.01 | 3.25, 0.02 | 8.6 9.1 8.2 | 113 |
| 1840 | 3.39, 0.02 | 3.51, 0.01 | 3.28, 0.02 | 8.8 9.2 8.3 | 104 |
| 1860 | 3.43, 0.02 | 3.54, 0.01 | 3.31, 0.02 | 8.9 9.3 8.5 | 97.1 |
| 1880 | 3.45, 0.02 | 3.56, 0.01 | 3.34, 0.02 | 9.0 9.4 8.6 | 91.1 |
| 1900 | 3.48, 0.01 | 3.58, 0.01 | 3.37, 0.01 | 9.1 9.5 8.7 | 85.9 |
| 1920 | 3.51, 0.01 | 3.61, 0.01 | 3.39, 0.01 | 9.2 9.6 8.8 | 81.3 |

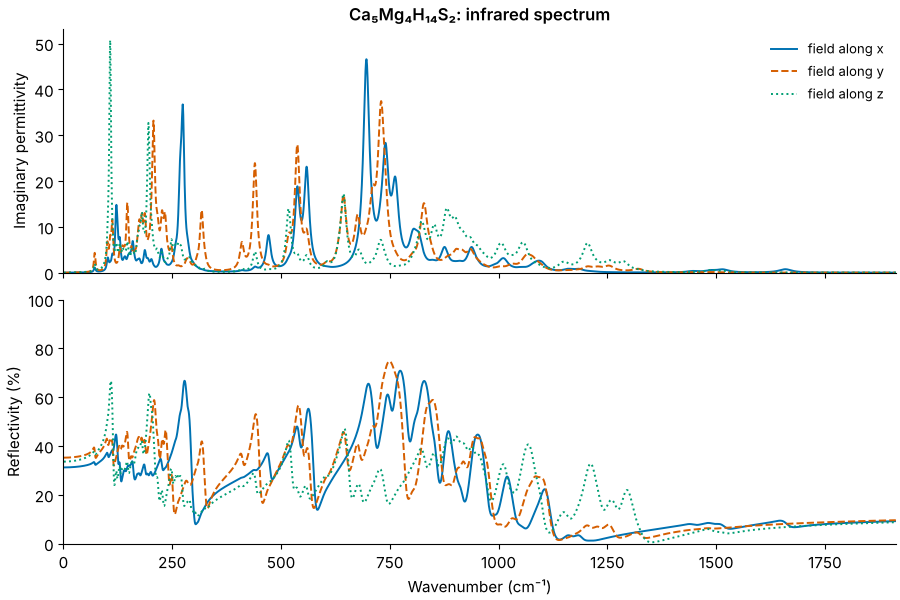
The imaginary permittivity (top) and the reflectivity at normal incidence (bottom) of polymorph F1 of Ca5Mg4H14S2, for light polarised along each Cartesian axis. Each line has an assumed width of 3 cm⁻¹ plus 2% of its frequency.

Without damping, the widest bands of negative permittivity are 763–793 cm⁻¹ along x; 763–786 cm⁻¹ along y; 1205–1224 cm⁻¹ along z. The widest bands were found on a grid that stops at some weak modes' narrow breaks and steps over others; with no break under 0.5 cm⁻¹ ending one, the widest is 738–762 cm⁻¹ along y; only bands with an end that moves by over 3% are named, and only for this ordering.

## Error bars

The whole strength is 44136 ± 52 km/mol per formula unit. Worked out again, it changes by 51.0 with the Born charges raised by the program's estimate of their error. With the field's response in HSE06 instead it is 44244 km/mol per formula unit, which the error bar leaves out.

The error bars are numerical, and rounded up. They leave out the functional's own error, which is usually the larger, and all effects of temperature.

## Limits

Widths are assumed. Overtones, combinations, free carriers and the shifts that a powder's grains cause are left out.
